# The statistical mechanics of MnSn4HN3

The nominal charges in MnSn4HN3 are Mn +2, Sn +2, H -1 and N -3. This works out the orderings within each of its polymorphs, which polymorph is lowest at each temperature, and whether it would split into other compounds. These energies come from a learned interatomic potential, not from DFT, and are for static structures at zero pressure. Heights are in meV per atom above the lowest state that the search found. A structure is given by its space group, its conventional cell in Å and degrees, and one atom of each site, with its Wyckoff position and fractional coordinates. Wave vectors and meshes refer to the primitive cell that was calculated, which isn't always the one printed. An atom's neighbours are those within 1.2 times the distance of its nearest, with each distance scaled by the two atoms' covalent radii, and any within the sum of those radii.

## Exchanges

The energy in eV to exchange two atoms and relax, from the cheapest to the dearest exchange tried:
In S1, in a cell of 36 atoms: H with N, 0.68 to 4.46; Mn with Sn, 0.20 to 1.56.
In S10, in a cell of 54 atoms: H with N, 0.35 to 4.85; Mn with Sn, 0.34 to 2.00.
In S15, in a cell of 54 atoms: H with N, 0.00 to 4.23; Mn with Sn, 0.65 to 1.90.
In S17, in a cell of 54 atoms: H with N, 0.71 to 4.45; Mn with Sn, 0.24 to 2.38.
In S34, in a cell of 54 atoms: H with N, 1.07 to 4.27; Mn with Sn, 0.37 to 2.13.

## Framework F1

Framework F1 was taken from state S1. In its cell of 36 atoms, Mn and Sn share sites, which gives 4845 arrangements. With the shared sites taken as alike it has space group Pm, and 4 symmetry operations map the cell on itself. Symmetry leaves 1225 distinct ones, and all were relaxed. In 93 the atoms left the framework as they relaxed.

At 300 K, kT = 0.02585 eV. For F1, the 10 largest terms g exp(−ΔE/kT), with ΔE in eV for the cell of 36 atoms above its lowest ordering, and g the number of arrangements that an ordering stands for:
1 × exp(−0.0000/0.02585) = 1
4 × exp(−0.2003/0.02585) = 0.001729
4 × exp(−0.2028/0.02585) = 0.001566
4 × exp(−0.2860/0.02585) = 6.277e-05
4 × exp(−0.2884/0.02585) = 5.71e-05
2 × exp(−0.3430/0.02585) = 3.462e-06
2 × exp(−0.3430/0.02585) = 3.457e-06
4 × exp(−0.4615/0.02585) = 7.071e-08
4 × exp(−0.4945/0.02585) = 1.969e-08
4 × exp(−0.6111/0.02585) = 2.165e-10
The other 1215 orderings add 3.09e-10.
Z = 1.003, so F = −kT ln Z = -0.0001 eV for the cell, or 0.00 meV/atom. The mean ΔE is 0.0007 eV, so S = ln Z + ⟨ΔE⟩/kT = 0.003 + 0.027 = 0.030 k for the cell, against ln 4845 = 8.486 k for a random arrangement.

At 900 K, kT = 0.07756 eV. For F1, the 10 largest terms g exp(−ΔE/kT), with ΔE in eV for the cell of 36 atoms above its lowest ordering, and g the number of arrangements that an ordering stands for:
1 × exp(−0.0000/0.07756) = 1
4 × exp(−0.2003/0.07756) = 0.3024
4 × exp(−0.2028/0.07756) = 0.2926
4 × exp(−0.2860/0.07756) = 0.1001
4 × exp(−0.2884/0.07756) = 0.09703
2 × exp(−0.3430/0.07756) = 0.02401
2 × exp(−0.3430/0.07756) = 0.024
4 × exp(−0.4615/0.07756) = 0.01042
4 × exp(−0.4945/0.07756) = 0.006805
4 × exp(−0.6111/0.07756) = 0.001513
The other 1215 orderings add 0.008608.
Z = 1.868, so F = −kT ln Z = -0.0484 eV for the cell, or -1.35 meV/atom. The mean ΔE is 0.1114 eV, so S = ln Z + ⟨ΔE⟩/kT = 0.625 + 1.437 = 2.062 k for the cell, against ln 4845 = 8.486 k for a random arrangement.

For F1 against temperature: the mean energy and the free energy of the arrangements (meV/atom above the lowest state, without vibrations), their entropy and heat capacity (k per atom), the lowest ordering's share, and the Warren–Cowley parameters of nearest shared sites (Mn-Sn), which are negative where unlike neighbours are commoner than by chance. Where the atoms' sizes differ much, that shell can miss the longer bonds, and since the parameters are normalised by the overall composition they can then pass their usual bounds. An ordering's symmetry copies count as arrangements here. A random arrangement's entropy is 0.236 k per atom.
100 K: E 0.0, F 0.0, S 0.000, C 0.000, lowest 100%, α 1.00
200 K: E 0.0, F 0.0, S 0.000, C 0.000, lowest 100%, α 1.00
300 K: E 0.0, F 0.0, S 0.001, C 0.006, lowest 100%, α 1.00
450 K: E +0.3, F -0.1, S 0.009, C 0.038, lowest 95%, α 0.98
600 K: E +1.0, F -0.3, S 0.025, C 0.073, lowest 83%, α 0.94
750 K: E +2.0, F -0.7, S 0.042, C 0.083, lowest 68%, α 0.89
900 K: E +3.1, F -1.3, S 0.057, C 0.078, lowest 54%, α 0.83
1050 K: E +4.1, F -2.2, S 0.069, C 0.072, lowest 42%, α 0.79
1200 K: E +5.0, F -3.1, S 0.078, C 0.069, lowest 34%, α 0.75
1500 K: E +6.7, F -5.3, S 0.093, C 0.069, lowest 23%, α 0.69
1800 K: E +8.6, F -7.9, S 0.106, C 0.073, lowest 16%, α 0.65

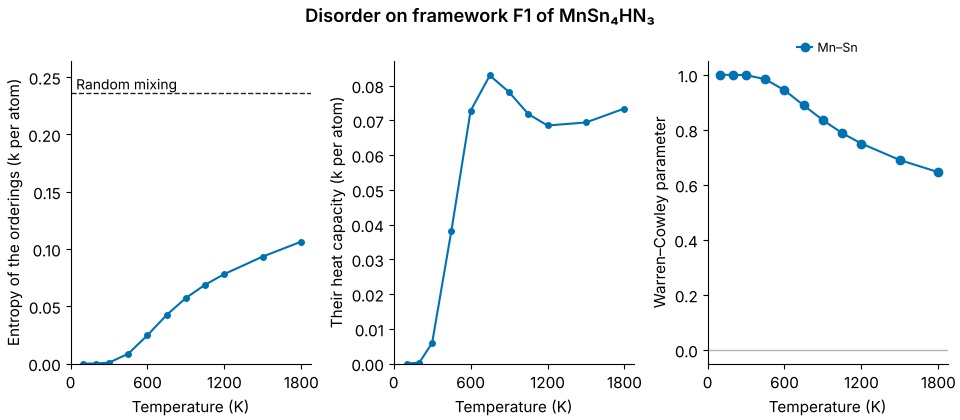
The orderings of framework F1 in equilibrium, without vibrations. Their entropy is 0.001 k per atom at 300 K and 0.057 at 900 K, against 0.236 for random mixing. A negative Warren–Cowley parameter means that unlike neighbours are commoner than by chance.

The lowest ordering of F1:
Pm; a 4.839, b 3.375, c 9.660, α 90.0, β 104.2, γ 90.0
Mn 1a 0.008 0.000 0.944
Sn 1b 0.572 0.500 0.145
Sn 1b 0.387 0.500 0.756
Sn 1a 0.854 0.000 0.580
Sn 1b 0.368 0.500 0.402
H 1a 0.982 0.000 0.214
N 1a 0.662 0.000 0.763
N 1a 0.824 0.000 0.121
N 1b 0.271 0.500 0.952
Mn has 4 N at 2.10–2.11 Å; Sn has 0 to 3 N at 2.06–2.19 Å; H–N contacts of 1.03 Å.
Volume 17.00 Å³/atom. Energy 0.0 meV/atom.

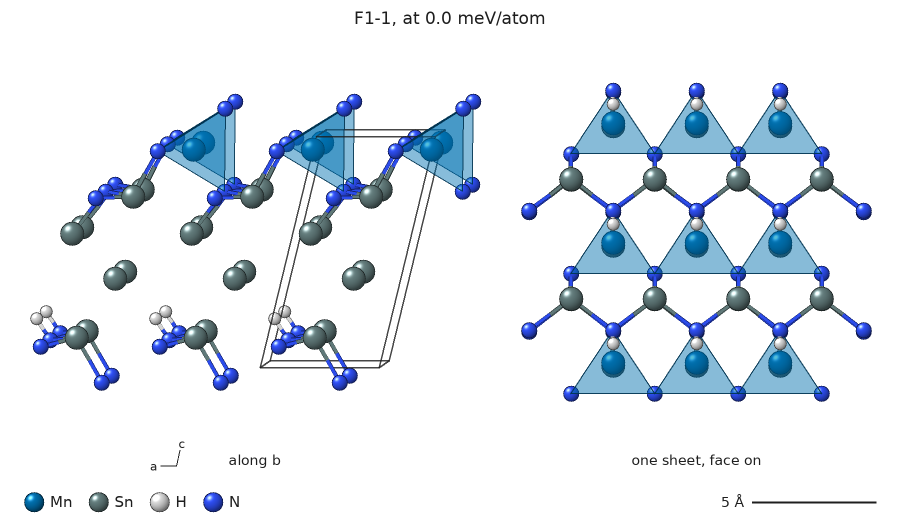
F1-1, at 0.0 meV/atom, seen along b (left) and as one sheet, face on (right), with its conventional cell outlined. Polyhedra are drawn round Mn.

The special quasirandom structure of F1, relaxed:
P1; a 8.234, b 8.303, c 10.268, α 67.4, β 80.2, γ 71.1
Mn 0.625 0.194 0.867
Mn 0.717 0.597 0.400
Mn 0.737 0.745 0.046
Mn 0.046 0.406 0.568
Sn 0.225 0.242 0.058
Sn 0.855 0.264 0.275
Sn 0.783 0.233 0.597
Sn 0.977 0.996 0.056
Sn 0.391 0.946 0.841
Sn 0.611 0.003 0.252
Sn 0.467 0.282 0.459
Sn 0.570 0.866 0.577
Sn 0.139 0.697 0.836
Sn 0.371 0.760 0.249
Sn 0.189 0.054 0.448
Sn 0.336 0.617 0.581
Sn 0.486 0.490 0.061
Sn 0.888 0.449 0.828
Sn 0.097 0.515 0.265
Sn 0.973 0.800 0.441
H 0.562 0.538 0.799
H 0.313 0.289 0.796
H 0.058 0.039 0.794
H 0.827 0.791 0.782
N 0.841 0.545 0.225
N 0.627 0.440 0.886
N 0.973 0.257 0.039
N 0.592 0.279 0.238
N 0.367 0.185 0.885
N 0.731 0.999 0.051
N 0.345 0.037 0.228
N 0.120 0.939 0.882
N 0.474 0.750 0.042
N 0.105 0.792 0.225
N 0.881 0.687 0.871
N 0.229 0.500 0.044
Mn has 0 to 4 N at 2.04–2.15 Å; Sn has 0 to 4 N at 2.03–2.47 Å (uncounted ones from 2.53, among them H); H–N contacts of 1.03 Å.
Volume 17.01 Å³/atom. Energy +100.5 meV/atom.

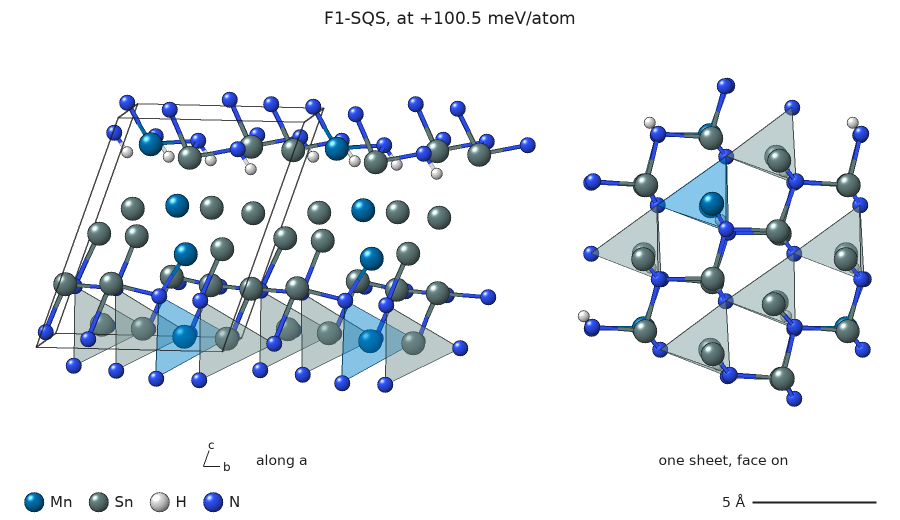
F1-SQS, at +100.5 meV/atom, seen along a (left) and as one sheet, face on (right), with its conventional cell outlined. Polyhedra are drawn round Mn and Sn where four to nine neighbours enclose it.

## Framework F2

Framework F2 was taken from state S17. In its cell of 54 atoms, Mn and Sn share sites, which gives 593775 arrangements. With the shared sites taken as alike it has space group P1, and 1 symmetry operations map the cell on itself. 1106 distinct ones were relaxed. A lattice cluster expansion proposed most of them, by importance sampling, but every energy is the potential's own. In 362 the atoms left the framework as they relaxed.

At 300 K, kT = 0.02585 eV. For F2, the 10 largest terms g exp(−ΔE/kT), with ΔE in eV for the cell of 54 atoms above its lowest ordering, and g the number of arrangements that an ordering stands for:
1 × exp(−0.0000/0.02585) = 1
1 × exp(−0.0338/0.02585) = 0.2705
1 × exp(−0.0409/0.02585) = 0.2053
1 × exp(−0.0435/0.02585) = 0.1857
1 × exp(−0.0692/0.02585) = 0.06871
2.174 × exp(−0.0917/0.02585) = 0.06265
1 × exp(−0.0735/0.02585) = 0.05826
2.189 × exp(−0.1329/0.02585) = 0.01282
1.062 × exp(−0.1248/0.02585) = 0.008501
0.6165 × exp(−0.1308/0.02585) = 0.003907
The other 1096 orderings add 0.01247.
Z = 1.889, so F = −kT ln Z = -0.0164 eV for the cell, or -0.30 meV/atom. The mean ΔE is 0.0243 eV, so S = ln Z + ⟨ΔE⟩/kT = 0.636 + 0.938 = 1.574 k for the cell, against ln 593775 = 13.294 k for a random arrangement.

At 900 K, kT = 0.07756 eV. For F2, the 10 largest terms g exp(−ΔE/kT), with ΔE in eV for the cell of 54 atoms above its lowest ordering, and g the number of arrangements that an ordering stands for:
1 × exp(−0.0000/0.07756) = 1
2.174 × exp(−0.0917/0.07756) = 0.6665
1 × exp(−0.0338/0.07756) = 0.6467
1 × exp(−0.0409/0.07756) = 0.5899
1 × exp(−0.0435/0.07756) = 0.5705
1 × exp(−0.0692/0.07756) = 0.4096
2.189 × exp(−0.1329/0.07756) = 0.3945
1 × exp(−0.0735/0.07756) = 0.3877
6.235 × exp(−0.2578/0.07756) = 0.2245
2.749 × exp(−0.1960/0.07756) = 0.2195
The other 1096 orderings add 2.062.
Z = 7.171, so F = −kT ln Z = -0.1528 eV for the cell, or -2.83 meV/atom. The mean ΔE is 0.1280 eV, so S = ln Z + ⟨ΔE⟩/kT = 1.970 + 1.651 = 3.621 k for the cell, against ln 593775 = 13.294 k for a random arrangement.

For F2 against temperature: the mean energy and the free energy of the arrangements (meV/atom above the lowest state, without vibrations), their entropy and heat capacity (k per atom), the lowest ordering's share, and the Warren–Cowley parameters of nearest shared sites (Mn-Sn), which are negative where unlike neighbours are commoner than by chance. Where the atoms' sizes differ much, that shell can miss the longer bonds, and since the parameters are normalised by the overall composition they can then pass their usual bounds. An ordering's symmetry copies count as arrangements here. A random arrangement's entropy is 0.246 k per atom.
100 K: E +5.8, F +5.8, S 0.003, C 0.012, lowest 97%, α 0.43
200 K: E +6.0, F +5.7, S 0.018, C 0.027, lowest 74%, α 0.44
300 K: E +6.2, F +5.5, S 0.029, C 0.027, lowest 53%, α 0.45; 5.2% rests on samples worth 2 independent ones
450 K: E +6.6, F +5.0, S 0.040, C 0.028, lowest 35%, α 0.47; 15% rests on samples worth 4 independent ones
600 K: E +7.0, F +4.4, S 0.049, C 0.034, lowest 25%, α 0.47; 26% rests on samples worth 6 independent ones
750 K: E +7.5, F +3.7, S 0.058, C 0.045, lowest 18%, α 0.48; 35% rests on samples worth 8 independent ones
900 K: E +8.1, F +2.9, S 0.067, C 0.058, lowest 14%, α 0.48; 42% rests on samples worth 11 independent ones
1050 K: E +9.0, F +2.0, S 0.077, C 0.068, lowest 11%, α 0.48; 48% rests on samples worth 14 independent ones
1200 K: E +9.9, F +1.0, S 0.086, C 0.074, lowest 8.1%, α 0.48; 54% rests on samples worth 19 independent ones
1500 K: E +11.8, F -1.5, S 0.103, C 0.075, lowest 4.8%, α 0.49; 61% rests on samples worth 31 independent ones
1800 K: E +13.7, F -4.4, S 0.117, C 0.070, lowest 2.9%, α 0.50; 1.1% has left the framework; 67% rests on samples worth 44 independent ones

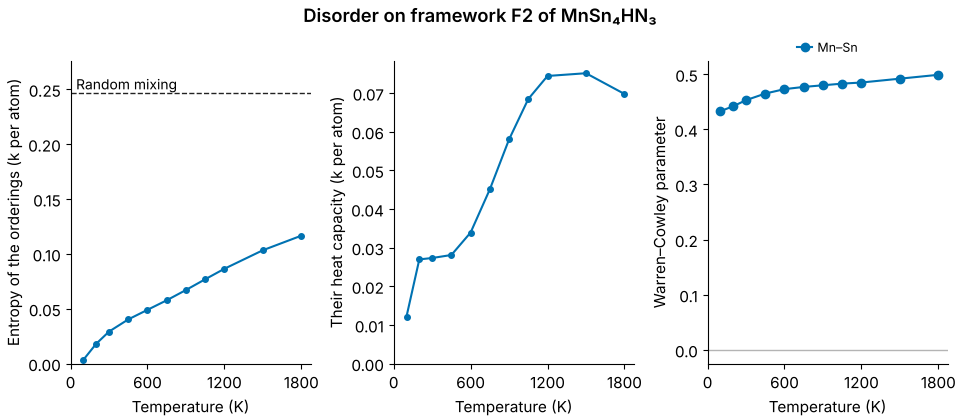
The orderings of framework F2 in equilibrium, without vibrations. Their entropy is 0.029 k per atom at 300 K and 0.067 at 900 K, against 0.246 for random mixing. A negative Warren–Cowley parameter means that unlike neighbours are commoner than by chance.

The lowest ordering of F2:
P1; a 6.786, b 8.809, c 16.545, α 98.7, β 95.2, γ 101.1
Mn 0.650 0.983 0.505
Mn 0.735 0.937 0.045
Mn 0.972 0.318 0.507
Mn 0.900 0.603 0.061
Mn 0.130 0.812 0.675
Mn 0.814 0.653 0.510
Sn 0.712 0.890 0.868
Sn 0.803 0.812 0.327
Sn 0.642 0.817 0.694
Sn 0.494 0.177 0.865
Sn 0.088 0.284 0.135
Sn 0.147 0.164 0.323
Sn 0.470 0.144 0.692
Sn 0.305 0.648 0.508
Sn 0.828 0.503 0.872
Sn 0.982 0.483 0.331
Sn 0.810 0.488 0.697
Sn 0.139 0.981 0.502
Sn 0.145 0.824 0.849
Sn 0.226 0.923 0.021
Sn 0.327 0.802 0.326
Sn 0.481 0.314 0.507
Sn 0.037 0.213 0.866
Sn 0.593 0.290 0.135
Sn 0.646 0.160 0.329
Sn 0.974 0.151 0.691
Sn 0.377 0.556 0.871
Sn 0.423 0.637 0.143
Sn 0.482 0.484 0.330
Sn 0.305 0.486 0.695
H 0.475 0.929 0.145
H 0.295 0.213 0.006
H 0.173 0.456 0.017
H 0.028 0.884 0.144
H 0.796 0.220 0.006
H 0.534 0.459 0.017
N 0.461 0.854 0.089
N 0.680 0.021 0.636
N 0.856 0.859 0.460
N 0.012 0.360 0.638
N 0.297 0.170 0.061
N 0.191 0.194 0.463
N 0.351 0.688 0.637
N 0.145 0.493 0.076
N 0.021 0.529 0.465
N 0.982 0.847 0.082
N 0.177 0.028 0.631
N 0.354 0.858 0.465
N 0.512 0.354 0.637
N 0.797 0.184 0.062
N 0.684 0.194 0.462
N 0.838 0.687 0.640
N 0.607 0.498 0.076
N 0.518 0.527 0.468
Mn has 3 or 4 N at 2.05–2.14 Å; Sn has 0 to 4 N at 2.01–2.28 Å; H–N contacts of 1.03 Å.
Volume 17.64 Å³/atom. Energy +5.8 meV/atom.

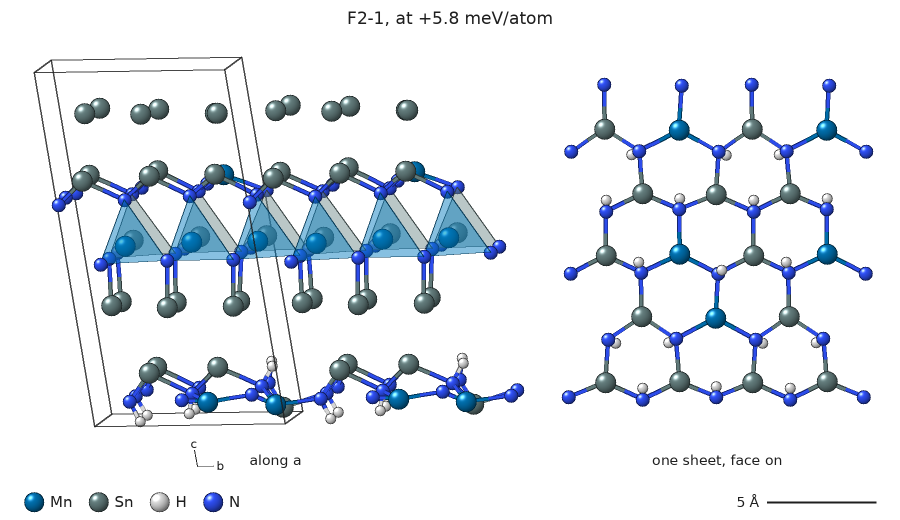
F2-1, at +5.8 meV/atom, seen along a (left) and as one sheet, face on (right), with its conventional cell outlined. Polyhedra are drawn round Mn and Sn where four to nine neighbours enclose it.

The special quasirandom structure of F2, relaxed:
P1; a 6.719, b 8.825, c 16.587, α 92.2, β 94.8, γ 101.2
Mn 0.730 0.895 0.031
Mn 0.813 0.890 0.333
Mn 0.637 0.817 0.680
Mn 0.236 0.896 0.046
Mn 0.617 0.228 0.320
Mn 0.820 0.689 0.508
Sn 0.645 0.022 0.504
Sn 0.684 0.839 0.854
Sn 0.972 0.358 0.500
Sn 0.493 0.128 0.868
Sn 0.082 0.227 0.133
Sn 0.109 0.197 0.310
Sn 0.471 0.151 0.694
Sn 0.310 0.686 0.509
Sn 0.817 0.464 0.862
Sn 0.898 0.565 0.036
Sn 0.031 0.555 0.317
Sn 0.800 0.492 0.688
Sn 0.139 0.015 0.509
Sn 0.125 0.790 0.871
Sn 0.337 0.896 0.316
Sn 0.130 0.814 0.697
Sn 0.473 0.356 0.505
Sn 0.026 0.178 0.868
Sn 0.591 0.228 0.143
Sn 0.963 0.155 0.693
Sn 0.372 0.523 0.869
Sn 0.431 0.591 0.148
Sn 0.528 0.569 0.325
Sn 0.301 0.487 0.693
H 0.522 0.872 0.147
H 0.314 0.187 0.016
H 0.191 0.429 0.026
H 0.964 0.795 0.148
H 0.786 0.194 0.013
H 0.539 0.418 0.030
N 0.479 0.805 0.094
N 0.676 0.041 0.631
N 0.855 0.910 0.461
N 0.009 0.368 0.628
N 0.305 0.139 0.071
N 0.186 0.234 0.469
N 0.337 0.702 0.635
N 0.149 0.456 0.082
N 0.030 0.572 0.455
N 0.961 0.790 0.086
N 0.174 0.033 0.637
N 0.354 0.905 0.460
N 0.503 0.366 0.631
N 0.793 0.140 0.066
N 0.680 0.240 0.454
N 0.852 0.705 0.633
N 0.619 0.451 0.086
N 0.526 0.576 0.471
Mn has 1 to 4 N at 2.06–2.23 Å; Sn has 0 to 4 N at 2.01–2.63 Å (uncounted ones from 2.44, among them H); H–N contacts of 1.03 Å.
Volume 17.77 Å³/atom. Energy +96.7 meV/atom.

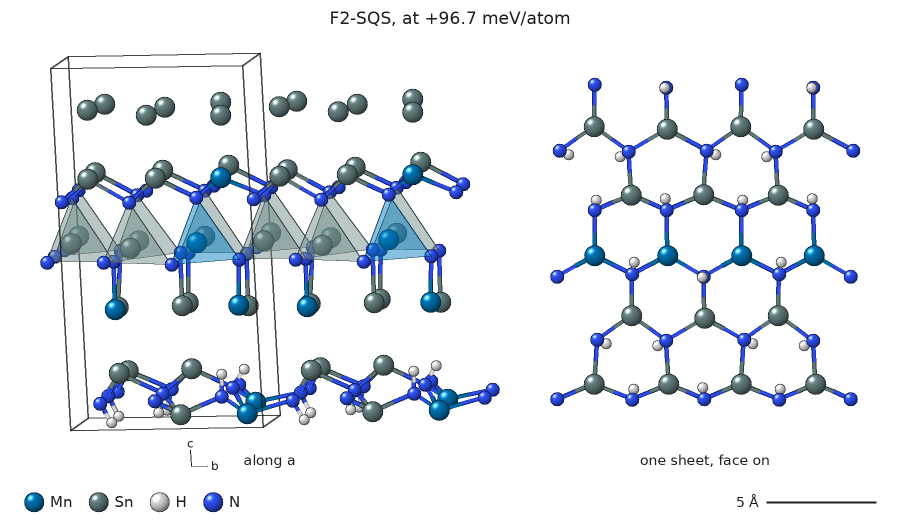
F2-SQS, at +96.7 meV/atom, seen along a (left) and as one sheet, face on (right), with its conventional cell outlined. Polyhedra are drawn round Mn and Sn where four to nine neighbours enclose it.

## Framework F3

Framework F3 was taken from state S34. In its cell of 54 atoms, Mn and Sn share sites, which gives 593775 arrangements. With the shared sites taken as alike it has space group P1, and 2 symmetry operations map the cell on itself. 1048 distinct ones were relaxed. A lattice cluster expansion proposed most of them, by importance sampling, but every energy is the potential's own. In 606 the atoms left the framework as they relaxed.

At 300 K, kT = 0.02585 eV. For F3, the 10 largest terms g exp(−ΔE/kT), with ΔE in eV for the cell of 54 atoms above its lowest ordering, and g the number of arrangements that an ordering stands for:
2 × exp(−0.0000/0.02585) = 2
2 × exp(−0.0409/0.02585) = 0.4114
2.77 × exp(−0.0941/0.02585) = 0.0728
2 × exp(−0.0878/0.02585) = 0.06699
2 × exp(−0.1014/0.02585) = 0.03957
2 × exp(−0.1095/0.02585) = 0.02893
2 × exp(−0.1187/0.02585) = 0.02024
2 × exp(−0.1190/0.02585) = 0.02007
2 × exp(−0.1199/0.02585) = 0.01933
2 × exp(−0.1254/0.02585) = 0.01565
The other 1038 orderings add 0.04788.
Z = 2.743, so F = −kT ln Z = -0.0261 eV for the cell, or -0.48 meV/atom. The mean ΔE is 0.0195 eV, so S = ln Z + ⟨ΔE⟩/kT = 1.009 + 0.754 = 1.763 k for the cell, against ln 593775 = 13.294 k for a random arrangement.

At 900 K, kT = 0.07756 eV. For F3, the 10 largest terms g exp(−ΔE/kT), with ΔE in eV for the cell of 54 atoms above its lowest ordering, and g the number of arrangements that an ordering stands for:
2 × exp(−0.0000/0.07756) = 2
2 × exp(−0.0409/0.07756) = 1.181
2.77 × exp(−0.0941/0.07756) = 0.8235
2 × exp(−0.0878/0.07756) = 0.6447
2 × exp(−0.1014/0.07756) = 0.5409
2 × exp(−0.1095/0.07756) = 0.4873
2 × exp(−0.1187/0.07756) = 0.4326
2 × exp(−0.1190/0.07756) = 0.4314
2 × exp(−0.1199/0.07756) = 0.426
2 × exp(−0.1254/0.07756) = 0.3971
The other 1038 orderings add 6.533.
Z = 13.9, so F = −kT ln Z = -0.2041 eV for the cell, or -3.78 meV/atom. The mean ΔE is 0.1594 eV, so S = ln Z + ⟨ΔE⟩/kT = 2.632 + 2.055 = 4.687 k for the cell, against ln 593775 = 13.294 k for a random arrangement.

For F3 against temperature: the mean energy and the free energy of the arrangements (meV/atom above the lowest state, without vibrations), their entropy and heat capacity (k per atom), the lowest ordering's share, and the Warren–Cowley parameters of nearest shared sites (Mn-Sn), which are negative where unlike neighbours are commoner than by chance. Where the atoms' sizes differ much, that shell can miss the longer bonds, and since the parameters are normalised by the overall composition they can then pass their usual bounds. An ordering's symmetry copies count as arrangements here. A random arrangement's entropy is 0.246 k per atom.
100 K: E +5.7, F +5.6, S 0.014, C 0.004, lowest 99%, α 0.46; 100% has left the framework
200 K: E +5.8, F +5.4, S 0.021, C 0.020, lowest 90%, α 0.46; 99% has left the framework
300 K: E +6.1, F +5.2, S 0.033, C 0.040, lowest 73%, α 0.45; 96% has left the framework; 2.7% rests on samples worth 1 independent ones
450 K: E +6.7, F +4.7, S 0.051, C 0.050, lowest 48%, α 0.43; 89% has left the framework; 6.3% rests on samples worth 1 independent ones
600 K: E +7.3, F +3.9, S 0.066, C 0.052, lowest 31%, α 0.42; 83% has left the framework; 9.2% rests on samples worth 2 independent ones
750 K: E +8.0, F +3.0, S 0.077, C 0.052, lowest 21%, α 0.41; 77% has left the framework; 12% rests on samples worth 3 independent ones
900 K: E +8.7, F +1.9, S 0.087, C 0.051, lowest 14%, α 0.41; 72% has left the framework; 15% rests on samples worth 5 independent ones
1050 K: E +9.3, F +0.8, S 0.095, C 0.049, lowest 10%, α 0.41; 68% has left the framework; 19% rests on samples worth 7 independent ones
1200 K: E +9.9, F -0.5, S 0.101, C 0.047, lowest 7.8%, α 0.41; 64% has left the framework; 22% rests on samples worth 10 independent ones
1500 K: E +11.1, F -3.3, S 0.111, C 0.044, lowest 4.7%, α 0.42; 58% has left the framework; 27% rests on samples worth 14 independent ones
1800 K: E +12.2, F -6.2, S 0.119, C 0.043, lowest 3.1%, α 0.42; 53% has left the framework; 32% rests on samples worth 18 independent ones

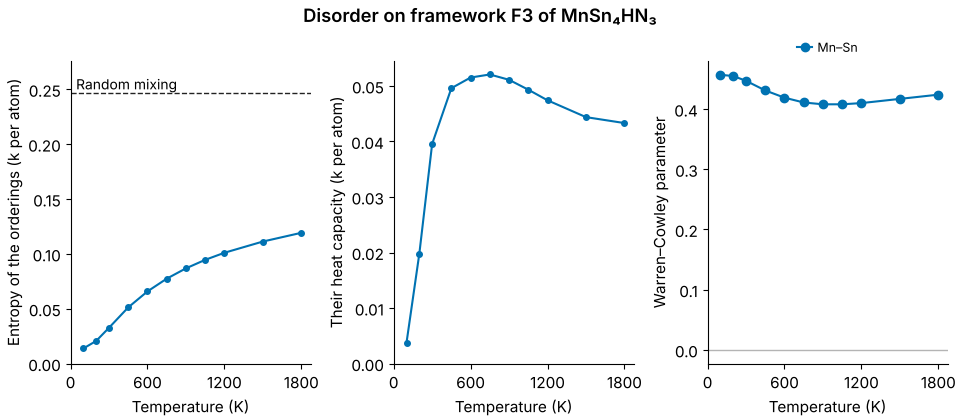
The orderings of framework F3 in equilibrium, without vibrations. Their entropy is 0.033 k per atom at 300 K and 0.087 at 900 K, against 0.246 for random mixing. A negative Warren–Cowley parameter means that unlike neighbours are commoner than by chance; up to 100% of the weight is on orderings that left the framework.

The lowest ordering of F3:
P1; a 6.787, b 8.807, c 16.598, α 99.2, β 96.0, γ 101.1
Mn 0.465 0.315 0.505
Mn 0.144 0.982 0.503
Mn 0.254 0.948 0.044
Mn 0.308 0.652 0.509
Mn 0.418 0.614 0.060
Mn 0.632 0.816 0.674
Sn 0.006 0.187 0.864
Sn 0.745 0.933 0.020
Sn 0.290 0.806 0.326
Sn 0.973 0.147 0.691
Sn 0.800 0.647 0.507
Sn 0.891 0.565 0.870
Sn 0.115 0.303 0.135
Sn 0.132 0.153 0.327
Sn 0.808 0.490 0.694
Sn 0.225 0.902 0.867
Sn 0.945 0.650 0.142
Sn 0.466 0.478 0.331
Sn 0.146 0.821 0.693
Sn 0.974 0.313 0.505
Sn 0.550 0.222 0.864
Sn 0.815 0.796 0.324
Sn 0.477 0.154 0.690
Sn 0.343 0.512 0.871
Sn 0.610 0.297 0.134
Sn 0.634 0.159 0.322
Sn 0.313 0.492 0.695
Sn 0.633 0.980 0.500
Sn 0.657 0.831 0.849
Sn 0.970 0.479 0.328
H 0.550 0.898 0.143
H 0.812 0.223 0.006
H 0.051 0.470 0.016
H 0.999 0.943 0.144
H 0.312 0.231 0.005
H 0.689 0.466 0.016
N 0.502 0.859 0.081
N 0.513 0.362 0.637
N 0.682 0.191 0.461
N 0.852 0.691 0.637
N 0.816 0.181 0.060
N 0.514 0.526 0.464
N 0.180 0.024 0.635
N 0.126 0.510 0.075
N 0.846 0.855 0.464
N 0.982 0.866 0.088
N 0.013 0.356 0.635
N 0.174 0.191 0.460
N 0.340 0.690 0.640
N 0.316 0.195 0.061
N 0.011 0.525 0.467
N 0.678 0.030 0.630
N 0.664 0.505 0.075
N 0.349 0.856 0.460
Mn has 3 or 4 N at 2.05–2.14 Å; Sn has 0 to 4 N at 2.01–2.27 Å; H–N contacts of 1.03 Å.
Volume 17.63 Å³/atom. Energy +5.7 meV/atom.

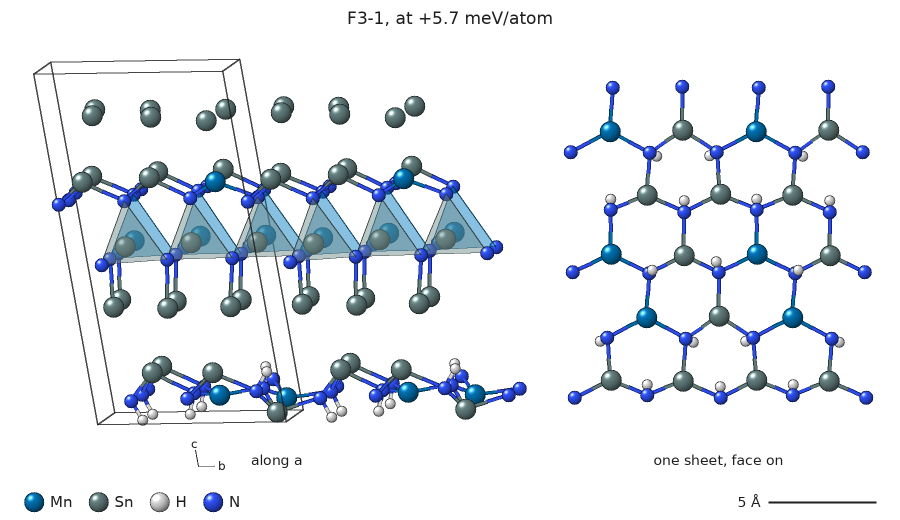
F3-1, at +5.7 meV/atom, seen along a (left) and as one sheet, face on (right), with its conventional cell outlined. Polyhedra are drawn round Mn and Sn where four to nine neighbours enclose it.

The special quasirandom structure of F3, relaxed:
P1; a 6.718, b 8.842, c 16.657, α 101.2, β 90.1, γ 100.9
Mn 0.328 0.796 0.335
Mn 0.957 0.572 0.838
Mn 0.782 0.830 0.333
Mn 0.666 0.304 0.139
Mn 0.590 0.973 0.501
Mn 0.832 0.902 0.852
Sn 0.422 0.300 0.500
Sn 0.924 0.242 0.858
Sn 0.823 0.945 0.027
Sn 0.886 0.156 0.684
Sn 0.756 0.636 0.497
Sn 0.143 0.258 0.199
Sn 0.137 0.042 0.308
Sn 0.727 0.487 0.687
Sn 0.092 0.967 0.500
Sn 0.277 0.863 0.874
Sn 0.001 0.613 0.113
Sn 0.510 0.533 0.274
Sn 0.046 0.820 0.695
Sn 0.919 0.295 0.491
Sn 0.383 0.227 0.866
Sn 0.324 0.946 0.046
Sn 0.390 0.151 0.689
Sn 0.257 0.636 0.506
Sn 0.531 0.607 0.856
Sn 0.595 0.092 0.311
Sn 0.219 0.494 0.699
Sn 0.494 0.618 0.118
Sn 0.981 0.555 0.274
Sn 0.565 0.827 0.696
H 0.600 0.925 0.158
H 0.965 0.239 0.059
H 0.235 0.536 0.987
H 0.033 0.912 0.154
H 0.327 0.236 0.061
H 0.703 0.467 0.998
N 0.565 0.863 0.100
N 0.435 0.351 0.629
N 0.635 0.177 0.449
N 0.769 0.684 0.624
N 0.899 0.177 0.102
N 0.472 0.510 0.461
N 0.105 0.020 0.628
N 0.228 0.526 0.048
N 0.811 0.843 0.458
N 0.039 0.852 0.094
N 0.936 0.344 0.618
N 0.143 0.168 0.447
N 0.274 0.692 0.633
N 0.364 0.183 0.107
N 0.978 0.510 0.459
N 0.603 0.022 0.629
N 0.714 0.495 0.061
N 0.306 0.838 0.461
Mn has 0 to 4 N at 2.07–2.30 Å; Sn has 0 to 4 N at 2.03–3.79 Å (uncounted ones from 2.53, among them H); H–N contacts of 1.02–1.03 Å.
Volume 17.64 Å³/atom. Energy +134.0 meV/atom.

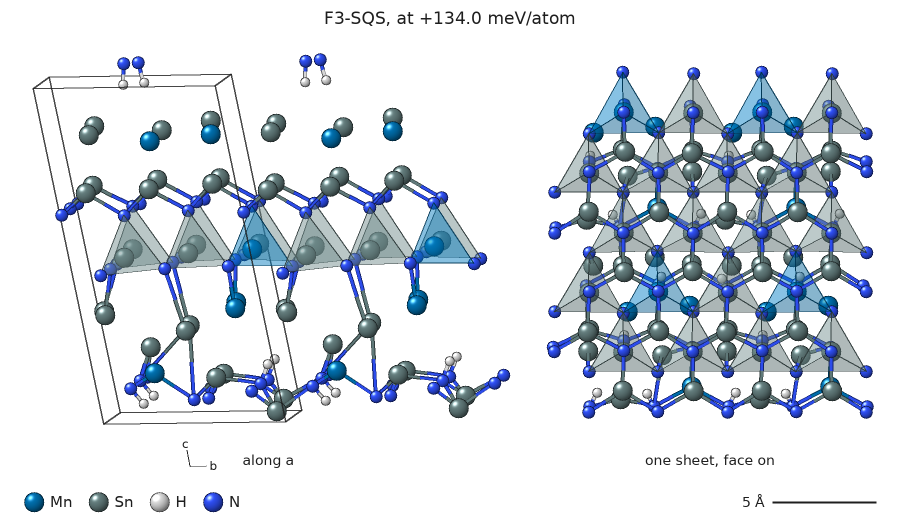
F3-SQS, at +134.0 meV/atom, seen along a (left) and as one sheet, face on (right), with its conventional cell outlined. Polyhedra are drawn round Mn and Sn where four to nine neighbours enclose it.

## Competing phases

64 phases of these elements were relaxed in the same potential. They are known or predicted structures, some with an element swapped. The lowest mixture of them with the composition MnSn4HN3, by shares of the atoms, with formation energies in eV per atom:
0.2222 of MnN (Fm-3m), -0.3312
0.1481 of H3N (P213), -0.2874
0.4444 of Sn (Fd-3m), 0.0000
0.1852 of N2 (Pa-3), 0.0000
The mixture's formation energy is -0.1162 and that of the lowest state of MnSn4HN3 is 0.0225 eV per atom, so the crystal lies 138.7 meV/atom above the mixture at 0 K, without zero-point energy. At 0 K in this potential, MnSn4HN3 is unstable against decomposition into MnN, H3N, Sn and N2. A competing phase that the list lacks would raise that height.

Other phases, with the space group that each started in, its formation energy in eV per atom and its height in meV per atom above that mixture's plane:
N2 (P42/mnm) 0.000, 0
N2 (R-3c) 0.002, +2
H3N (P212121) -0.284, +3
Sn (I41/amd) 0.037, +36
MnN (P63/mmc) -0.272, +59
Sn (Pm-3n) 0.063, +63
Mn3N2 (I4/mmm) -0.318, +79
Sn (I4/mmm) 0.085, +85
Mn2N (P-31m) -0.296, +146
Mn2N (Pbcn) -0.295, +147
Mn2N (Pnnm) -0.290, +152
MnN (F-43m) -0.174, +157
Mn3N2 (Ia-3) -0.236, +161
Mn3N2 (R-3c) -0.227, +170
MnSn2 (I4/mcm) -0.049, +172
MnSn2 (Fddd) -0.042, +179
Mn3SnN (Pm-3m) -0.204, +193
Mn12N5 (P-31m) -0.262, +206
Mn2N (P63/mmc) -0.224, +218
Mn8N3 (C2) -0.241, +240
Mn7SnN2 (P4/mmm) -0.203, +261
MnSn (P6/mmm) -0.069, +262
Mn3N (P6322) -0.222, +275
Mn3N (P312) -0.220, +276
Mn7Sn8 (P2/m) -0.016, +293
Mn3N (P-6m2) -0.176, +321
Mn3Sn2 (Pnma) -0.057, +340
Mn4N (Pm-3m) -0.189, +341
Mn3Sn2 (R-3m) -0.030, +367
MnSn (P63/mmc) 0.047, +378
H2 (Cmce) 0.000, +383
H2 (I4/mmm) 0.001, +384
H2 (P63/mmc) 0.003, +386
H2 (I4/mmm) 0.003, +387
Mn3SnH (Pm-3m) -0.058, +416
Mn5Sn3 (P63/mcm) 0.028, +442
Mn2Sn (P63/mmc) 0.009, +451
Mn3Sn (P63/mmc) -0.019, +478
Mn3Sn (Pmmn) -0.008, +489
Mn3Sn (Pm-3m) -0.004, +493
Mn8N (Fm-3m) -0.091, +498
MnH2 (Fm-3m) 0.026, +502
Mn4H3 (C2/m) -0.016, +526
Mn8H5 (C2/m) -0.017, +538
Mn8N (P42/mnm) -0.051, +538
Mn3H2 (R-3c) -0.008, +543
Mn2H (P-3m1) -0.020, +549
Mn6H5 (C2/m) 0.015, +550
Mn3H (P63/mmc) 0.012, +605
Mn2H (I41/amd) 0.050, +620
Mn4H (P-3m1) 0.022, +629
Mn4H (Cmce) 0.032, +638
Mn (I-43m) 0.000, +662
Mn (P4132) 0.033, +695
Mn (Fm-3m) 0.045, +707

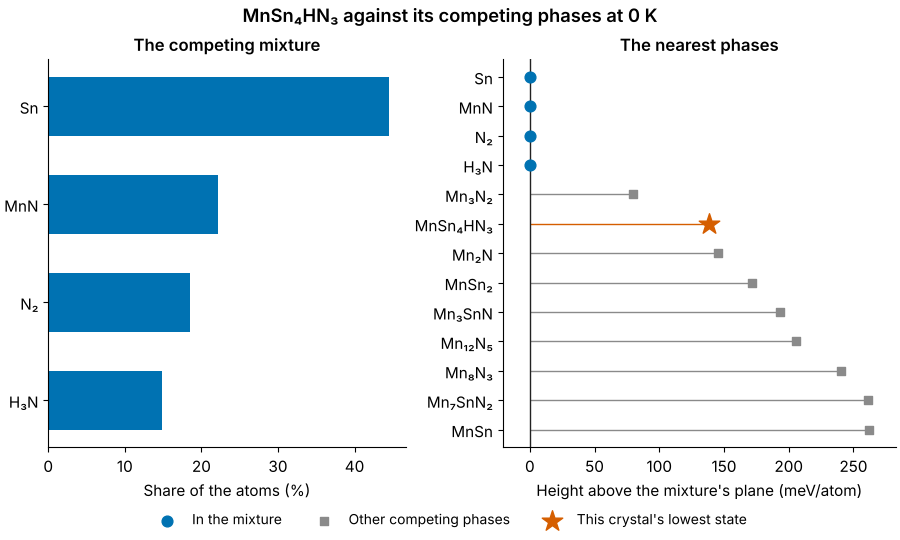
At 0 K the lowest state of MnSn4HN3 lies 138.7 meV/atom above the lowest mixture of the competing phases that were tried, which by shares of the atoms is 44% Sn, 22% MnN, 19% N2 and 15% H3N. On the right, the lowest form of each nearby phase is set against a plane through the mixture's energies.

## The polymorphs against temperature

A polymorph is one ordered structure, or one framework with all its orderings, and states of nearly the same structure count as one. Its free energy is its static energy, with the free energy of its own orderings if it has any, plus harmonic vibrations, which for a framework are interpolated between those of up to three orderings. The symmetry copies of a framework's lowest ordering don't count as entropy in it, though some may remain where its symmetry wasn't found. Polymorphs don't mix: at each temperature the crystal takes the one of lowest free energy. The harmonic estimate flatters floppy frameworks, above all when hot, and knows nothing of melting. Orderings are worked out for only a few frameworks at most, so any other polymorph has no entropy of mixing, and its free energy is an upper bound.

The polymorphs in order of free energy at 300 K, with the space group (at a tolerance of its own, so it can differ from the other tables') and the volume in Å³/atom of the lowest state, and the energy in meV per atom above the products: static, and then the free energy at 100, 300, 600 and 900 K:
F1, Pm, 17.00: +138.7; +146.0, +182.9, +258.8, +359.6 (orderings of one framework)
F2, P1, 17.63: +144.4; +150.2, +184.8, +256.6, +353.8 (orderings of one framework; vibrations borrowed from the most alike state)
F3, P1, 17.62: +146.1; +151.9, +186.4, +257.8, +354.5 (orderings of one framework)
F3-3, P1, 17.64: +146.0; +151.8, +186.7, +259.3, +357.9 (vibrations borrowed from the most alike state)
S89, P1, 17.70: +151.1; +156.6, +190.9, +263.1, +361.3
S84, P1, 17.70: +150.9; +156.7, +191.5, +264.4, +363.2
S122, P1, 17.75: +152.5; +158.1, +192.4, +264.6, +362.7
S221, P1, 17.61: +155.7; +161.7, +196.4, +269.1, +367.9
S250, P1, 17.73: +156.5; +162.2, +196.7, +269.1, +367.4
S258, P1, 17.71: +156.7; +162.4, +197.0, +269.6, +368.1
S280, P1, 17.64: +157.3; +162.7, +197.1, +269.3, +367.5
S322, P1, 18.03: +158.7; +164.0, +197.6, +268.2, +364.6 (soft modes, so its free energy is rough)
S430, Cm, 17.90: +161.0; +164.8, +198.0, +267.6, +363.0 (its lowest state is S413; soft modes, so its free energy is rough)
S276, P1, 17.31: +157.2; +162.7, +198.3, +272.1, +371.8
S429, Cmc21, 17.50: +161.4; +165.0, +199.9, +272.0, +369.8
S414, P1, 18.06: +161.0; +166.0, +200.1, +271.8, +369.3
S504, Pm, 17.25: +163.9; +170.3, +206.3, +280.8, +381.3 (vibrations borrowed from the most alike state)
S1685, P1, 20.14: +200.2; +195.9, +214.2, +258.8, +329.0 (soft modes, so its free energy is rough)
S1686, P1, 20.12: +200.2; +196.0, +214.6, +259.5, +330.1 (soft modes, so its free energy is rough)
S1680, Pm, 20.11: +200.1; +196.3, +215.6, +261.7, +333.4 (soft modes, so its free energy is rough)
S1676, P1, 20.18: +199.9; +196.4, +215.9, +262.4, +334.5 (soft modes, so its free energy is rough)
S1698, P1, 19.94: +200.3; +196.9, +216.2, +262.4, +334.2 (soft modes, so its free energy is rough)
S1689, P1, 19.89: +200.2; +196.8, +216.2, +262.6, +334.5 (soft modes, so its free energy is rough)
S1675, P1, 19.89: +199.9; +196.8, +216.6, +263.7, +336.4 (soft modes, so its free energy is rough)
S1669, P1, 19.81: +199.8; +196.7, +216.7, +263.9, +336.8 (soft modes, so its free energy is rough)
S1716, P1, 19.81: +200.9; +197.8, +217.7, +264.9, +337.7 (soft modes, so its free energy is rough)
S2103, P1, 21.00: +210.1; +206.3, +220.0, +256.6, +319.0 (soft modes, so its free energy is rough)
S1829, P1, 20.07: +203.6; +200.9, +221.6, +270.0, +344.1 (soft modes, so its free energy is rough)
S2145, P1, 20.08: +211.1; +208.0, +227.9, +275.2, +348.0 (vibrations borrowed from the most alike state; soft modes, so its free energy is rough)

Would MnSn4HN3 split into other compounds? At each temperature in K, its lowest polymorph, that polymorph's free energy in meV per atom above the products', so that it splits where this is positive, and the reaction:
0 (static): S1, +138.7; 3 MnSn4HN3 → 3 MnN + H3N + 12 Sn + 5 N (as solid N2)
100: F1, +146.0; 6 MnSn4HN3 → 6 MnN + 2 H3N + 24 Sn + 5 N2 (gas)
200: F1, +161.8; 6 MnSn4HN3 → 6 MnN + 2 H3N + 24 Sn + 5 N2 (gas)
300: F1, +182.9; 6 MnSn4HN3 → 6 MnN + 24 Sn + 2 H3N (gas) + 5 N2 (gas)
450: F2, +216.2; 2 MnSn4HN3 → 2 MnN + 8 Sn + H2 (gas) + 2 N2 (gas)
600: F2, +256.6; 6 MnSn4HN3 → 22 Sn + 2 Mn3SnN + 3 H2 (gas) + 8 N2 (gas)
750: S2103, +286.1; 2 MnSn4HN3 → 4 Sn + 2 MnSn2 + H2 (gas) + 3 N2 (gas)
900: S2103, +319.0; 2 MnSn4HN3 → 4 Sn + 2 MnSn2 + H2 (gas) + 3 N2 (gas)

In this potential, at 100 and 200 K MnSn4HN3 is unstable, and would split into H3N, MnN, Sn and N2 gas; at 300 K it is unstable, and would split into MnN, Sn, H3N gas and N2 gas; at 450 K it is unstable, and would split into MnN, Sn, H2 gas and N2 gas; at 600 K it is unstable, and would split into Mn3SnN, Sn, H2 gas and N2 gas; at 750 and 900 K it is unstable, and would split into MnSn2, Sn, H2 gas and N2 gas. The products are the lowest mixture of the competing phases at each temperature, as ordered harmonic solids or ideal gases at 1 bar. There are no liquids, so a temperature at which a gas appears is rough. They form no solid solutions, which flatters a hot crystal. Nothing here says how fast it would split. N2 had over 1% of imaginary modes in a small supercell, which were counted as real, so the products' free energy is rough.

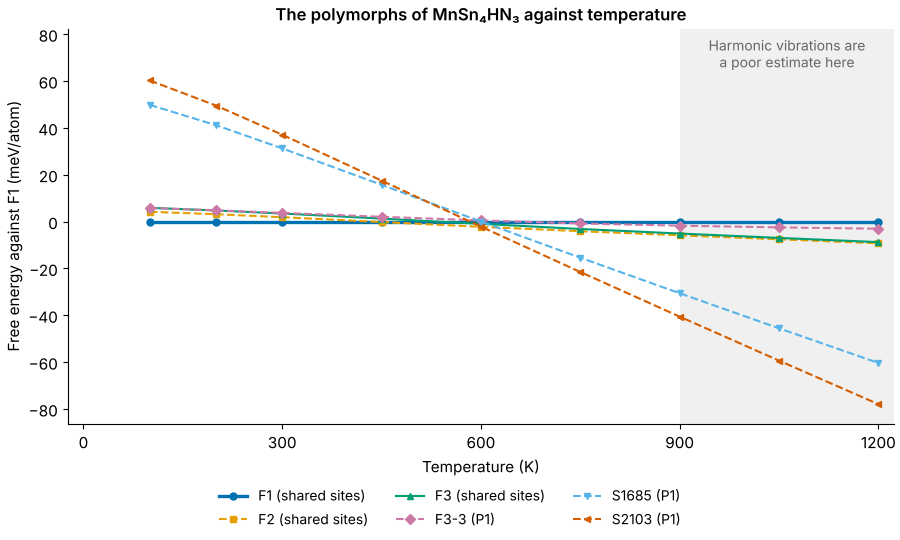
The free energies of the 6 polymorphs that come nearest to the lowest at some temperature up to 900 K, each with harmonic vibrations and any orderings of its own. The lowest is F1 from 100 to 300 K, F2 from 450 to 600 K and S2103 from 750 to 900 K. The next is F2 at 300 K, 1.9 meV/atom higher, and S1685 at 900 K, 10.0 meV/atom higher. Dashed lines are rough: S1685 and S2103 owe much to soft modes, where the harmonic estimate is poor, and F2 and F3-3 have a like state's vibrations.

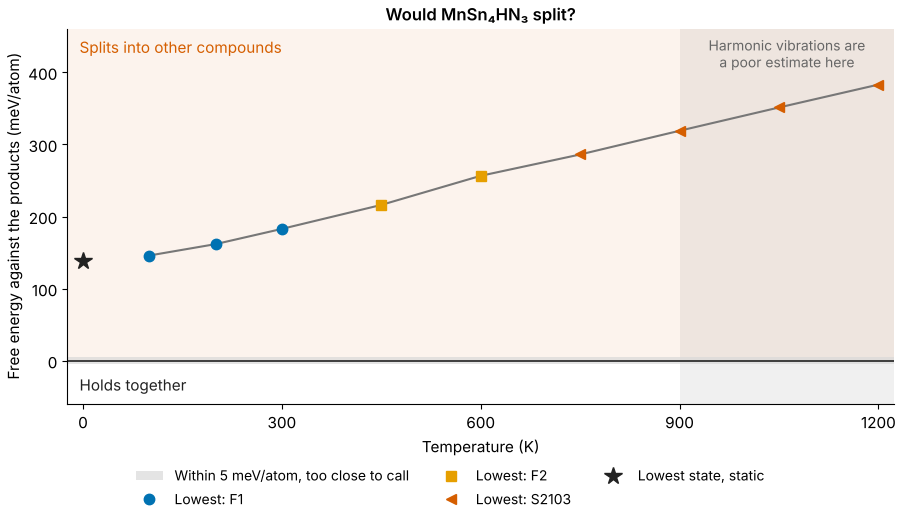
The free energy of the lowest polymorph against the lowest products at each temperature, in the learned potential with harmonic vibrations on both sides. It lies at +182.9 meV/atom at 300 K and +319.0 at 900 K. S2103 owes much to soft modes, where the harmonic estimate is poor. The products are MnN, Sn, H3N gas and N2 gas at 300 K, and MnSn2, Sn, H2 gas and N2 gas at 900 K. They form no solid solutions, and nothing is allowed to melt.
